# Isotope shifts of the vibrations: RbXeF3, polymorph S2

The nominal charges in RbXeF3 are Rb +1, Xe +2 and F -1.

The modes are from r²SCAN+rVV10, in our DFT code.

Changing an isotope changes the masses and leaves the force constants alone, so the shifts show which atoms each line belongs to. The dynamical matrix was built again from the force constants that were calculated for the vibrations at Γ, with each of the elements below in turn given another mass, and modes were paired by the overlap of their eigenvectors. A star marks a pair whose squared overlap is under 0.7, where the new mass mixes neighbouring modes and the shift means little. The masses are physical constants.

| Element | Usual mass (amu) | Substituted mass (amu) |
| --- | --- | --- |
| Rb | 85.468 | 86.909 |

| cm⁻¹ | Symmetry | Rb's share (%), and shift with ⁸⁷Rb (cm⁻¹) |
| --- | --- | --- |
| 29.1 | B3u | 46, -0.11 |
| 31.4 | B2u | 46, -0.12 |
| 34.6 | B2g | 24, -0.07 |
| 35.5 | B3g | 29, -0.09 |
| 50.8 | Ag | 12, -0.05 |
| 51.9 | B1u | 40, -0.17 |
| 53.5 | B2g | 56, -0.25 |
| 57.7 | B3u | 8, -0.04 |
| 64.7 | B2u | 11, -0.06 |
| 67.2 | B3g | 57, -0.32 |
| 67.6 | Ag | 70, -0.40 |
| 68.4 | B2g | 6, -0.04 |
| 68.5 | B1u | 13, -0.07 |
| 71.8 | Au | 0, 0.00 |
| 76.8 | B1g | 0, 0.00 |
| 79.6 | B2g | 95, -0.63 |
| 79.8 | Ag | 16, -0.11 |
| 83.3 | B3u | 96, -0.67 |
| 90.9 | B3g | 4, -0.03 |
| 93.9 | Ag | 93, -0.73 |
| 96.0 | B2u | 32, -0.27 |
| 98.3 | Au | 0, 0.00 |
| 99.9 | B1u | 95, -0.79 |
| 102.7 | B2u | 59, -0.48 |
| 109.5 | B1g | 0, 0.00 |
| 113.4 | B2u | 5, -0.04 |
| 116.0 | B3g | 4, -0.05 |
| 122.3 | B3g | 85, -0.87 |
| 129.0 | B3g | 9, -0.08 |
| 152.8 | B3g | 6, -0.08 |
| 155.1 | B2u | 10, -0.13 |
| 160.3 | Au | 0, 0.00 |
| 164.3 | B1u | 17, -0.23 |
| 167.5 | B1g | 0, 0.00 |
| 173.0 | B2g | 18, -0.27 |
| 173.8 | B3u | 19, -0.27 |
| 186.0 | Ag | 3, -0.04 |
| 199.1 | B2u | 7, -0.11 |
| 199.8 | B3u | 0, -0.01 |
| 201.9 | B3g | 6, -0.09 |
| 205.0 | B2g | 1, -0.01 |
| 215.6 | B3u | 0, 0.00 |
| 225.9 | B2g | 0, 0.00 |
| 236.9 | B1u | 1, -0.03 |
| 241.3 | Ag | 0, 0.00 |
| 245.9 | Ag | 4, -0.09 |
| 247.9 | B1u | 1, -0.02 |
| 266.5 | Ag | 1, -0.02 |
| 272.4 | B1u | 3, -0.06 |
| 462.8 | B2u | 0, 0.00 |
| 469.2 | B3g | 0, 0.00 |
| 478.7 | B1u | 0, 0.00 |
| 479.8 | Ag | 0, 0.00 |
| 491.3 | B2u | 0, 0.00 |
| 497.1 | Ag | 0, 0.00 |
| 507.4 | B1u | 0, 0.00 |
| 515.1 | B3g | 0, 0.00 |

For a small change of mass, or a mode that the element dominates, and unless the mode mixes with a near one of its own symmetry, a shift is close to ω[√(1 − s(1 − m/m′)) − 1], where m and m′ are the two masses and s is the element's share of the kinetic energy. That is exact for a diatomic molecule, and for any mode to first order in the change of mass. For the mode at 122 cm⁻¹ (B3g) with ⁸⁷Rb that is 122.3 × [√(1 − 0.849 × 0.0166) − 1] = -0.86 cm⁻¹, against -0.87 from the whole matrix. The shifts are harmonic, and leave out the change of volume and the disorder of a mixture of isotopes.

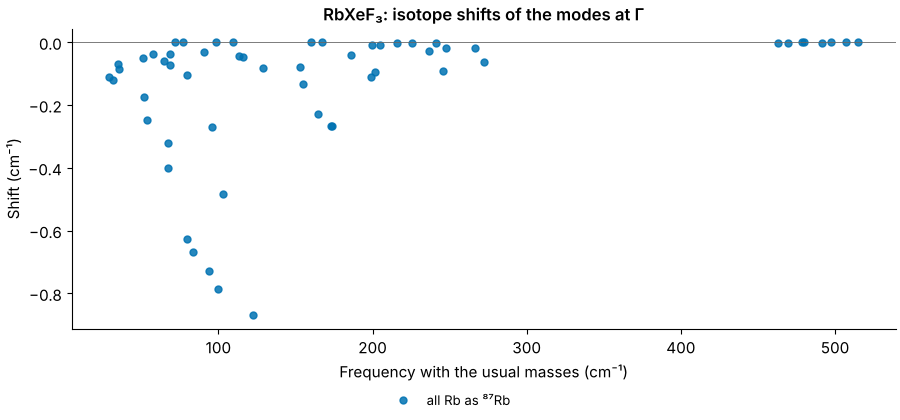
How far each real mode at Γ of polymorph S2 of RbXeF3 moves when all atoms of one element are given another isotope's mass.
